# The orderings of Nb2V6SnO21 on framework F1

The nominal charges in Nb2V6SnO21 are Nb +5, V +5, Sn +2 and O -2. This lists ways in which its elements can be arranged on one framework, each relaxed, atoms and cell together. These energies come from a learned interatomic potential, not from DFT, and are for static structures at zero pressure.

Framework F1 was taken from state S1. In its cell of 60 atoms, V, Nb and Sn share sites, which gives 278460 arrangements. With the shared sites taken as alike it has space group P-1, and 2 symmetry operations map the cell on itself. 3334 distinct ones were relaxed. A lattice cluster expansion proposed most of them, by importance sampling, but every energy is the potential's own.

The mean cell, in Å and degrees: a 7.195, b 8.799, c 10.824, α 75.8, β 78.6, γ 80.2
Its other atoms, in fractional coordinates:
O 0.989 0.347 0.075
O 0.908 0.210 0.902
O 0.229 0.081 0.027
O 0.284 0.347 0.866
O 0.845 0.081 0.146
O 0.093 0.791 0.097
O 0.007 0.652 0.928
O 0.773 0.917 0.972
O 0.300 0.500 0.051
O 0.368 0.495 0.613
O 0.155 0.919 0.853
O 0.199 0.205 0.692
O 0.800 0.793 0.308
O 0.712 0.654 0.136
O 0.660 0.352 0.739
O 0.580 0.208 0.568
O 0.896 0.079 0.694
O 0.953 0.346 0.536
O 0.515 0.084 0.812
O 0.758 0.792 0.763
O 0.675 0.651 0.592
O 0.435 0.927 0.639
O 0.965 0.503 0.717
O 0.034 0.499 0.282
O 0.822 0.917 0.522
O 0.863 0.206 0.359
O 0.473 0.791 0.974
O 0.384 0.652 0.796
O 0.328 0.349 0.406
O 0.242 0.205 0.238
O 0.563 0.074 0.361
O 0.617 0.346 0.202
O 0.179 0.079 0.478
O 0.421 0.793 0.431
O 0.341 0.650 0.262
O 0.103 0.920 0.306
O 0.633 0.504 0.384
O 0.699 0.500 0.952
O 0.486 0.917 0.189
O 0.532 0.209 0.025
O 0.135 0.793 0.641
O 0.047 0.655 0.465
The shared sites:
1 0.999 0.002 0.000
2 0.502 0.000 0.000
3 0.600 0.706 0.273
4 0.767 0.696 0.935
5 0.234 0.302 0.063
6 0.398 0.294 0.726
7 0.692 0.010 0.668
8 0.189 0.994 0.667
9 0.275 0.698 0.944
10 0.430 0.687 0.605
11 0.902 0.313 0.729
12 0.067 0.295 0.394
13 0.306 0.990 0.334
14 0.809 0.006 0.334
15 0.934 0.706 0.605
16 0.097 0.689 0.270
17 0.571 0.314 0.396
18 0.727 0.302 0.058

Each line gives the elements on the shared sites in that order, the space group before relaxing if it isn't P1, the number of arrangements that symmetry makes the same as this one, the relaxed volume in Å³/atom, and the energy in meV per atom above the lowest state of Nb2V6SnO21 that the search found. These are the 100 lowest of the 3334, in no order.

V V Nb V V Nb V V Nb V Nb V Sn Sn V V V V, ×2, 10.84, +2.9
V Nb Nb V V V V Nb V V V V Sn Sn Nb V V V, ×2, 10.78, +2.0
Sn Sn Nb V Nb V V V V V V V V Nb Nb V V V, ×2, 10.79, +2.7
V V Nb V V Nb Sn Sn V Nb V V V V Nb V V V, ×2, 10.90, +3.4
Nb Sn V V V Nb V Sn V V V Nb V V V V V Nb, ×2, 10.79, +3.3
Sn Sn V V Nb V V V V V V Nb V Nb Nb V V V, ×2, 10.79, +2.7
V V V V V Nb Sn Sn V V V Nb V V Nb V Nb V, ×2, 10.85, +3.4
Sn Sn Nb V V V V Nb Nb V V V V Nb V V V V, ×2, 10.78, +3.6
V V Nb V V V Sn Sn V V V Nb V V Nb V V Nb, ×2, 10.82, +3.5
Sn Sn Nb V V Nb V V V V V Nb V V V V V Nb, ×2, 10.82, +3.8
Sn Sn V V Nb V V V Nb V V Nb V V V V V Nb, ×2, 10.90, +2.9
Sn Sn Nb V V V V Nb V V V V V V Nb V V Nb, ×2, 10.79, +3.5
V Nb Nb V V V V Nb V V V Nb Sn Sn V V V V, ×2, 10.82, +1.5
Nb Sn V V V V V V Nb V V Nb V Sn V V V Nb, ×2, 10.82, +3.8
Sn Sn Nb V V V V V Nb V V Nb V V V V V Nb, ×2, 10.87, +2.8
Sn Sn V V Nb Nb V V V V V Nb V V V V V Nb, ×2, 10.86, +0.9
V V Nb V V V V Nb V V V Nb Sn Sn Nb V V V, ×2, 10.82, +3.0
Sn Sn V Nb V V V V V V V Nb V Nb Nb V V V, ×2, 10.79, +4.0
V V Nb V V V Sn Nb V V V V Sn Nb Nb V V V, ×2, 10.83, +3.5
Sn Sn V V Nb V V V V V V Nb V V Nb V Nb V, ×2, 10.82, +4.0
V Nb Nb V V V V V Nb V V V Sn Sn Nb V V V, ×2, 10.80, +3.9
V Sn Nb V V V V Sn Nb V V V V Nb Nb V V V, ×2, 10.76, +3.1
Sn Sn Nb V Nb Nb V V V V V V V V V V V Nb, ×2, 10.84, +2.6
V Nb Nb V V V Sn Sn V V V V V V Nb V V Nb, ×2, 10.80, +3.7
Sn Sn V V V V V V Nb V V Nb V V Nb V V Nb, P-1, ×1, 10.87, 0.0
Sn Sn V Nb V V V V Nb V V Nb V V V V V Nb, ×2, 10.90, +2.8
Sn Sn V V V Nb V Nb V V V Nb V Nb V V V V, ×2, 10.75, +2.6
Sn Sn V V V Nb V Nb Nb V V V V V V V V Nb, ×2, 10.83, +2.7
Sn Sn V V V Nb V V Nb V Nb V V V V V V Nb, ×2, 10.86, +3.0
Sn Sn Nb Nb V V V V Nb V V V V V V V V Nb, ×2, 10.89, +3.1
Sn Sn Nb V V Nb V Nb V V V V V Nb V V V V, P-1, ×1, 10.75, +3.5
V Sn Nb V V V V V Nb V V V Sn Nb Nb V V V, ×2, 10.80, +3.0
Sn Sn V V V Nb V V Nb V V Nb V V V V Nb V, ×2, 10.83, +3.6
Sn Sn V V V V V V Nb V Nb Nb V V V V V Nb, ×2, 10.85, +3.4
V V Nb V V Nb V Nb V V V Nb Sn Sn V V V V, ×2, 10.84, +3.4
Sn Nb Nb V V V V Sn Nb V V V V V Nb V V V, ×2, 10.80, +3.1
V V V V V Nb V V V V V Nb Sn Sn V V Nb Nb, ×2, 10.87, +1.1
V Sn Nb V V V V Nb Nb V V V Sn Nb V V V V, ×2, 10.79, +3.9
V Nb Nb V V V Sn Sn V V V V V V Nb Nb V V, ×2, 10.81, +4.0
Sn Sn V Nb V V V V Nb Nb V V V V Nb V V V, ×2, 10.87, +2.6
Sn Sn Nb Nb V V V V Nb V V V V V V Nb V V, ×2, 10.86, +2.6
Sn Sn V V V V V Nb Nb V V Nb V V V V V Nb, ×2, 10.84, +3.1
Sn Sn Nb V Nb V V V V V V Nb V V V V V Nb, ×2, 10.85, +3.6
Sn Sn V Nb V V V Nb V V V Nb V Nb V V V V, ×2, 10.77, +3.9
Sn Sn V V V Nb V V Nb V V Nb V V V V V Nb, ×2, 10.86, +1.3
Sn Sn Nb V V Nb V V Nb V V V V V V V V Nb, P-1, ×1, 10.84, +3.1
Sn Sn V Nb V V V V Nb V V Nb V V V V Nb V, ×2, 10.88, +2.6
V Nb V V V V V Nb Nb V V Nb Sn Sn V V V V, ×2, 10.79, +3.8
V Sn V V V Nb V Sn V V V Nb V V Nb V V Nb, ×2, 10.77, +3.2
V Sn V V Nb Nb V V V V V Nb V Sn V V V Nb, ×2, 10.78, +3.6
Sn Sn Nb V Nb Nb V V V V V V V Nb V V V V, ×2, 10.78, +3.5
V Sn V V V Nb Nb V V V Nb V Sn V V V Nb V, ×2, 10.76, +4.0
V V Nb V V Nb Sn Sn V V V V V V Nb V V Nb, ×2, 10.87, +0.8
V V Nb Nb V Nb V V Nb V V V Sn Sn V V V V, ×2, 10.83, +3.0
Sn Sn V V V Nb V V V V Nb Nb V V V V V Nb, ×2, 10.83, +2.6
Nb Nb V V V V V V Nb V V Nb Sn Sn V V V V, ×2, 10.84, +3.9
Sn Sn Nb V V V V V Nb V V V V Nb Nb V V V, ×2, 10.80, +2.2
Sn Sn V V V V V V Nb V V Nb V Nb Nb V V V, ×2, 10.80, +2.5
Sn Sn V Nb V V V V Nb V V Nb V Nb V V V V, ×2, 10.83, +2.8
V V Nb V V V V V Nb V Nb Nb Sn Sn V V V V, ×2, 10.85, +3.7
V V Nb V Nb Nb Sn Sn V V V V V V Nb V V V, ×2, 10.85, +3.7
Sn Sn V Nb V V V Nb Nb V V Nb V V V V V V, ×2, 10.83, +3.9
Sn Sn Nb V V V V Nb Nb V V V V V Nb V V V, ×2, 10.80, +3.7
V V V V V V V V V Nb V Nb Sn Sn V V Nb Nb, ×2, 10.83, +2.6
Sn Sn V Nb V V V V Nb V Nb Nb V V V V V V, ×2, 10.84, +3.2
V V V V V Nb V V V V V Nb Sn Sn Nb V Nb V, ×2, 10.85, +3.9
V V V V V Nb Sn Sn Nb V Nb Nb V V V V V V, ×2, 10.83, +2.6
Nb Sn V V V Nb V V V V V Nb Nb Sn V V V V, ×2, 10.81, +3.5
Sn Sn V V V V V V Nb V V Nb V V V V Nb Nb, ×2, 10.89, +1.6
Sn Sn V V V V V V Nb Nb V Nb V V V V V Nb, ×2, 10.86, +3.6
V Sn V V V Nb Sn V V V Nb Nb V V V V V Nb, ×2, 10.80, +3.4
Sn Sn V V V Nb V V Nb V V Nb V V Nb V V V, ×2, 10.82, +3.0
Sn Sn V Nb V Nb V V Nb V V Nb V V V V V V, ×2, 10.85, +2.2
Sn Sn V Nb V V V Nb V V Nb Nb V V V V V V, ×2, 10.79, +3.6
V V Nb V V V V V Nb V V V Sn Sn Nb Nb V V, ×2, 10.81, +3.2
Sn Sn V V V V V V Nb V V Nb V Nb V V V Nb, ×2, 10.84, +3.0
Sn Sn V V Nb Nb V V V V V V V Nb V V V Nb, ×2, 10.82, +3.8
V V Nb V V Nb Sn Sn V V V Nb V V Nb V V V, ×2, 10.86, +2.9
Sn Sn V V V V V Nb V V V Nb V V V V Nb Nb, ×2, 10.82, +4.0
Sn Sn V Nb V Nb V V V V Nb Nb V V V V V V, ×2, 10.81, +3.5
V V V Nb V V V V Nb V V Nb Sn Sn V V Nb V, ×2, 10.88, +2.9
Sn Sn V V V V V V V V V Nb V V Nb V Nb Nb, ×2, 10.84, +2.5
Sn Sn V V Nb V V V V V V Nb V Nb V V V Nb, ×2, 10.83, +3.3
Sn Sn V V V V V V V Nb V Nb V V Nb V V Nb, ×2, 10.85, +2.3
Sn Sn V V Nb Nb V V V V V V V Nb V Nb V V, ×2, 10.79, +3.6
V V Nb V V Nb Sn Sn V V Nb V V V Nb V V V, ×2, 10.90, +2.7
V V V V V Nb Sn Sn V Nb V V V V Nb V V Nb, ×2, 10.90, +2.7
Sn Sn V V V V V Nb Nb V V V V Nb V V V Nb, P-1, ×1, 10.82, +2.8
V V V V V Nb Sn Sn V V Nb Nb V V Nb V V V, ×2, 10.88, +2.5
Sn Nb V V V V V V Nb V V Nb Sn Nb V V V V, ×2, 10.84, +3.5
Sn Sn Nb Nb V V V Nb V V V V V V Nb V V V, ×2, 10.79, +2.6
V Nb V V V V V Nb V V V V Sn Sn Nb V V Nb, ×2, 10.74, +3.8
V Sn V V V Nb V Sn V V V Nb V Nb V V V Nb, ×2, 10.75, +2.9
Sn V V V V V V Nb Nb V V Nb V Sn V V V Nb, ×2, 10.77, +3.5
V V Nb V V Nb V V V V Nb V Sn Sn V Nb V V, ×2, 10.88, +2.5
Nb Sn V V V V V V V V V Nb V Sn V V Nb Nb, ×2, 10.80, +4.0
Sn Sn Nb Nb V V V V Nb V V Nb V V V V V V, ×2, 10.87, +2.0
Sn Sn Nb V V V V V Nb V V Nb V V Nb V V V, ×2, 10.83, +2.2
Nb Sn V Nb V V V V V V V Nb Nb Sn V V V V, ×2, 10.83, +1.6
Sn Sn V Nb V V V V Nb V V Nb V V Nb V V V, ×2, 10.86, +0.7

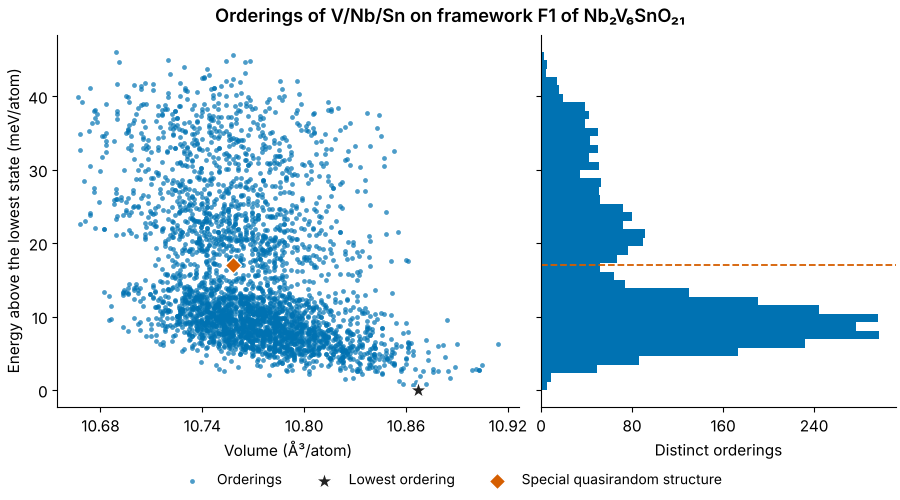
A sample of 3,334 orderings of V/Nb/Sn in the 60-atom cell of framework F1, weighted towards low energies, lies from 0.0 to +46.1 meV/atom once relaxed. The special quasirandom structure lies at +17.0.
